# Surface energies, cleavage and equilibrium shape: Ba12Mg7Be2As6Cl24, polymorph F1

The nominal charges in Ba12Mg7Be2As6Cl24 are Ba +2, Mg +2, Be +2, As -3 and Cl -1.

## Set-up

The slabs are cut from polymorph F1, in its state F1-1, as DFT relaxed it. Miller indices refer to the conventional P1 cell with a = 7.140, b = 11.744 and c = 17.306 Å, α = 89.5°, β = 86.7° and γ = 89.6°.

A face's energy γ is what it costs to make a unit of its area, found from a slab with two faces: γ = (E_slab − N e_crystal)/2A, where the slab has N atoms and A is the area of one side. It sets which faces a crystal shows, where it cleaves, and how much small particles or thin films pay for their surface.

The many faces and cuts are ranked first in PET-MAD, an open machine-learned potential trained on r²SCAN, with the D3 dispersion correction added. The faces tried are the lattice's densest planes and those whose planes of atoms lie furthest apart. Each is cut between every two planes of atoms, through a plane whose atoms can be shared between the two sides, and along the path that breaks the weakest bonds, which needn't be flat. Every slab has the crystal's own composition. The lowest cuts are relaxed with their middle held, first in their own symmetry and then after a random shake of 0.1 Å.

## The ranking in PET-MAD

| Face | Spacing of lattice planes (Å) | Widest empty space between planes of atoms (Å) | Faces of its kind, with their opposites |
| --- | --- | --- | --- |
| (001) | 17.28 | 1.42 | 2 |
| (010) | 11.74 | 1.07 | 2 |
| (011) | 9.75 | 0.70 | 2 |
| (0 1 −1) | 9.67 | 0.49 | 2 |
| (100) | 7.13 | 0.65 | 2 |
| (012) | 6.99 | 0.54 | 2 |
| (0 1 −2) | 6.93 | 0.52 | 2 |
| (101) | 6.72 | 0.38 | 2 |
| (1 0 −1) | 6.46 | 0.54 | 2 |
| (110) | 6.11 | 0.48 | 2 |
| (0 2 −1) | 5.54 | 1.40 | 2 |
| (021) | 5.58 | 0.96 | 2 |
| (0 1 −3) | 5.15 | 0.72 | 2 |

For the cuts that were relaxed the program returned the following, with energies in J/m². Each relaxation has at most 90 steps, and a shake is kept only if it gains over 0.02 J/m² and 4%. A result is rejected if an atom moves over 3 Å, atoms come too close, the slab swells by 2.4 Å or its surface energy falls below −0.03 J/m², which may also drop a real reconstruction. Broken bonds are counted for one surface cell, whose area is given. A bond's cutoff is put in the widest gap among that pair's distances in the crystal, between 1.15 and 1.4 times the shortest, which gives 4.30 Å for Ba–As, 2.75 Å for Be–As, 3.28 Å for Mg–As, 3.61 Å for Ba–Cl and 2.99 Å for Mg–Cl.

| Face | Atoms | Area (Å²) | Like sides | Broken bonds | Largest move (Å) | As cut | Relaxed | Shaken |
| --- | --- | --- | --- | --- | --- | --- | --- | --- |
| (001) | 51 | 83.9 | no | 6 Ba–Cl, 1 Mg–Cl, 3 Ba–As | 2.69 | 0.613 | 0.448 | 0.448 |
| (001) | 102 | 167.7 | no | 13 Ba–Cl, 2 Mg–Cl, 6 Ba–As | 2.96 | 0.686 | 0.462 (cut to 40 steps, as more were rejected) | rejected |
| (1 0 −1) | 102 | 224.2 | no | 20 Ba–Cl, 2 Ba–As, 3 Mg–As | 0.85 | 0.602 | 0.471 | 0.471 |
| (1 0 −1) | 102 | 224.2 | no | 20 Ba–Cl, 2 Ba–As, 3 Mg–As | 0.77 | 0.599 | 0.484 | 0.484 |
| (001) | 102 | 167.7 | no | 3 Mg–Cl, 15 Ba–Cl, 6 Ba–As | 2.94 | 0.697 | 0.489 (cut to 40 steps, as more were rejected) | rejected |
| (101) | 102 | 215.4 | no | 20 Ba–Cl, 2 Ba–As, 3 Mg–As | 1.22 | 0.655 | 0.496 | 0.496 |
| (101) | 102 | 215.4 | no | 20 Ba–Cl, 2 Ba–As, 3 Mg–As | 0.74 | 0.638 | 0.500 | 0.500 |
| (1 0 −1) | 102 | 224.2 | no | 20 Ba–Cl, 2 Ba–As, 3 Mg–As | 0.70 | 0.659 | 0.500 | 0.500 |
| (100) | 102 | 203.2 | no | 20 Ba–Cl, 3 Mg–As, 2 Ba–As | 1.22 | 0.701 | 0.501 | 0.501 |
| (0 1 −2) | 102 | 209.1 | no | 19 Ba–Cl, 3 Mg–As, 1 Ba–As | 1.05 | 0.595 | 0.503 | 0.503 |
| (101) | 102 | 215.4 | no | 21 Ba–Cl, 2 Ba–As, 3 Mg–As | 1.39 | 0.729 | 0.509 | 0.509 |
| (012) | 102 | 207.3 | no | 15 Ba–Cl, 4 Mg–Cl, 2 Be–As, 5 Ba–As | 2.73 | 0.726 | 0.511 | 0.511 |
| (0 1 −3) | 102 | 281.2 | no | 1 Be–As, 2 Mg–Cl, 3 Mg–As, 6 Ba–As, 19 Ba–Cl | 1.18 | 0.625 | 0.519 | 0.519 |
| (0 1 −3) | 102 | 281.2 | no | 1 Be–As, 3 Mg–Cl, 3 Mg–As, 6 Ba–As, 19 Ba–Cl | 1.36 | 0.684 | 0.523 (cut to 15 steps, as more were rejected) | rejected |
| (0 1 −2) | 102 | 209.1 | no | 19 Ba–Cl, 3 Mg–As, 2 Ba–As | 1.35 | 0.617 | 0.528 | 0.528 |
| (021) | 102 | 259.9 | no | 22 Ba–Cl, 3 Ba–As, 3 Mg–As, 2 Be–As | 0.64 | 0.661 | 0.533 | 0.533 |
| (100) | 102 | 203.2 | no | 21 Ba–Cl, 3 Mg–As, 2 Ba–As | 2.04 | 0.764 | 0.541 (cut to 40 steps, as more were rejected) | rejected |
| (021) | 102 | 259.9 | no | 9 Mg–As, 23 Ba–Cl | 1.80 | 0.724 | 0.545 | 0.545 |
| (011) | 102 | 297.1 | no | 24 Ba–Cl, 3 Mg–Cl, 6 Ba–As, 4 Be–As | 0.90 | 0.691 | 0.548 | 0.548 |
| (0 1 −2) | 102 | 209.1 | no | 18 Ba–Cl, 2 Mg–Cl, 3 Mg–As, 3 Ba–As | 2.22 | 0.790 | 0.549 (cut to 40 steps, as more were rejected) | rejected |
| (001) | 51 | 83.9 | no | 5 Ba–As, 3 Mg–Cl | 1.39 | 0.690 | 0.551 (cut to 15 steps, as more were rejected) | rejected |
| (011) | 51 | 148.5 | no | 15 Ba–Cl, 3 Mg–As | 1.28 | 0.743 | 0.554 | 0.554 |
| (0 1 −3) | 102 | 281.2 | no | 27 Ba–Cl, 4 Ba–As, 3 Mg–As | 1.56 | 0.646 | 0.556 | 0.556 |
| (1 0 −1) | 102 | 224.2 | no | 20 Ba–Cl, 2 Ba–As, 3 Mg–As | 1.10 | 0.753 | 0.559 | 0.559 |
| (011) | 51 | 148.5 | no | 14 Ba–Cl, 3 Ba–As, 2 Be–As | 0.67 | 0.702 | 0.566 | 0.566 |
| (110) | 102 | 237.0 | no | 20 Ba–Cl, 2 Ba–As, 1 Mg–Cl, 5 Mg–As, 1 Be–As | 1.10 | 0.789 | 0.573 | 0.573 |
| (110) | 102 | 237.0 | no | 24 Ba–Cl, 1 Mg–Cl, 4 Mg–As, 4 Ba–As, 1 Be–As | 1.66 | 0.789 | 0.576 | 0.576 |
| (010) | 102 | 246.7 | no | 24 Ba–Cl, 6 Mg–As | 1.04 | 0.833 | 0.586 | 0.586 |
| (0 1 −3) | 102 | 281.2 | no | 27 Ba–Cl, 3 Ba–As, 3 Mg–As | 1.42 | 0.684 | 0.598 | 0.598 |
| (010) | 102 | 246.7 | no | 23 Ba–Cl, 1 Ba–As, 6 Mg–As | 1.20 | 0.862 | 0.610 | 0.610 |
| (012) | 102 | 207.3 | no | 2 Be–As, 5 Ba–As, 18 Ba–Cl, 3 Mg–Cl | 1.80 | 0.962 | 0.620 (cut to 40 steps, as more were rejected) | rejected |
| (100) | 102 | 203.2 | no | 20 Ba–Cl, 3 Mg–As, 2 Ba–As | 1.37 | 0.878 | 0.636 | 0.636 |
| (101) | 102 | 215.4 | no | 19 Ba–Cl, 4 Ba–As, 6 Mg–As, 1 Be–As | 2.52 | 0.884 | 0.637 | 0.637 |
| (0 1 −1) | 51 | 149.8 | no | 15 Ba–Cl, 3 Mg–As, 1 Ba–As, 1 Mg–Cl | 2.36 | 0.938 | 0.643 (cut to 40 steps, as more were rejected) | rejected |
| (010) | 51 | 123.4 | no | 12 Ba–Cl, 3 Mg–As | 1.17 | 0.888 | 0.654 | 0.654 |
| (010) | 51 | 123.4 | no | 11 Ba–Cl, 3 Mg–As, 1 Ba–As | 1.80 | 1.000 | 0.656 | 0.656 |
| (110) | 102 | 237.0 | no | 22 Ba–Cl, 5 Mg–As, 2 Ba–As | 1.08 | 0.843 | 0.676 | 0.676 |
| (0 1 −1) | 51 | 149.8 | no | 16 Ba–Cl, 3 Mg–As | 1.23 | 0.948 | 0.682 (cut to 15 steps, as more were rejected) | rejected |
| (021) | 102 | 259.9 | no | 6 Mg–As, 27 Ba–Cl | 1.21 | 0.852 | 0.683 | 0.683 |
| (0 1 −1) | 51 | 149.8 | no | 15 Ba–Cl, 3 Mg–As, 2 Ba–As | 1.02 | 0.841 | 0.691 | 0.691 |
| (021) | 102 | 259.9 | no | 6 Mg–As, 26 Ba–Cl, 1 Ba–As | 1.40 | 0.902 | 0.716 | 0.716 |
| (0 1 −1) | 102 | 299.6 | no | 30 Ba–Cl, 1 Mg–Cl, 6 Mg–As, 2 Ba–As | 1.05 | 0.981 | 0.718 (cut to 15 steps, as more were rejected) | rejected |
| (0 1 −1) | 102 | 299.6 | no | 30 Ba–Cl, 6 Mg–As, 2 Ba–As, 2 Mg–Cl | 2.27 | 1.002 | 0.728 | 0.728 |
| (0 1 −1) | 51 | 149.8 | no | 15 Ba–Cl, 3 Mg–As, 1 Ba–As | 0.91 | 0.916 | 0.735 | 0.735 |
| (0 2 −1) | 102 | 261.3 | no | 29 Ba–Cl, 2 Ba–As, 5 Mg–As, 2 Be–As | 2.80 | 1.064 | 0.742 | 0.741 |
| (0 2 −1) | 102 | 261.3 | no | 29 Ba–Cl, 2 Ba–As, 5 Mg–As, 2 Be–As | 2.62 | 1.062 | 0.748 | 0.743 |
| (0 2 −1) | 102 | 261.3 | no | 28 Ba–Cl, 6 Mg–As | 0.89 | 0.965 | 0.780 (cut to 40 steps, as more were rejected) | rejected |
| (012) | 102 | 207.3 | no | 27 Ba–Cl, 3 Mg–As | 1.92 | 1.087 | 0.815 (cut to 40 steps, as more were rejected) | rejected |
| (100) | 102 | 203.2 | no | 21 Ba–Cl, 3 Mg–As, 2 Ba–As | 2.94 | 1.304 | 0.967 (cut to 40 steps, as more were rejected) | 0.886 |
| (012) | 102 | 207.3 | no | 5 Ba–As, 23 Ba–Cl, 3 Mg–As | 1.69 | 1.247 | 1.012 (cut to 40 steps, as more were rejected) | rejected |
| (001) | 51 | 83.9 | no | 7 Ba–Cl, 5 Ba–As | 2.03 | 1.522 | 1.067 | 1.067 |
| (001) | 51 | 83.9 | no | 12 Ba–Cl | 2.29 | 1.348 | 1.103 (cut to 40 steps, as more were rejected) | rejected |

A face's best cut is its lowest, though a tie within 5% goes to one with like sides, and then to the one with fewest atoms. The whole ranking took 16 minutes on a machine with 16 CPU cores.

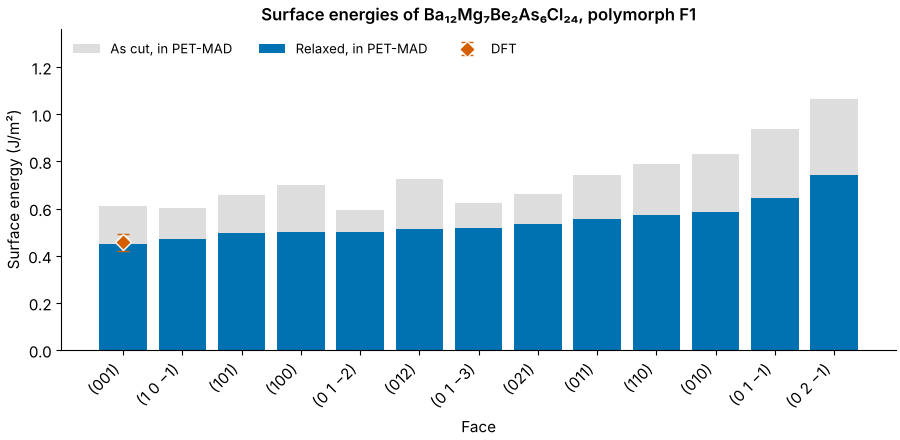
The energy of each face's best cut, before and after relaxing in PET-MAD, and in DFT for the faces that were run there, with their numerical errors where those are larger than the markers.

## The equilibrium shape

By Wulff's construction, the shape of least surface energy for its volume has each face at a distance from the centre in proportion to its γ. A face whose plane lies outside the others' doesn't appear. Where a slab's sides differ, both get their mean energy.

| Face | γ (J/m²) | Share of the area |
| --- | --- | --- |
| (001) | 0.448 | 15% |
| (1 0 −1) | 0.471 | 16% |
| (101) | 0.496 | 16% |
| (100) | 0.501 | 4% |
| (0 1 −2) | 0.503 | 15% |
| (012) | 0.511 | 9% |
| (0 1 −3) | 0.519 | none |
| (021) | 0.533 | 14% |
| (011) | 0.554 | none |
| (110) | 0.573 | 6% |
| (010) | 0.586 | 4% |
| (0 1 −1) | 0.643 | none |
| (0 2 −1) | 0.742 | none |

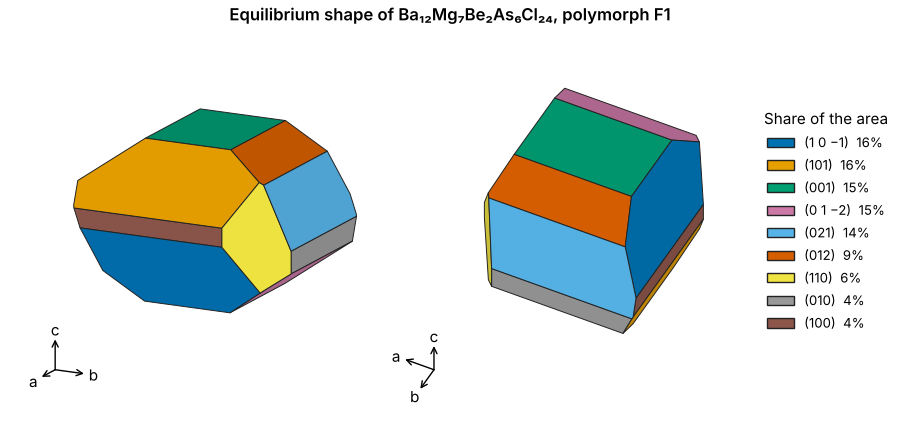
The equilibrium shape by Wulff's construction from PET-MAD's surface energies, seen from two directions. Faces that symmetry makes equal share a colour with their opposites, and the arrows are the cell's edges.

The mean over the area is Σ share × γ = 0.501 J/m², and the faces' spread about it is 7% of that. With the distances in units of γ, the shape has an area of 4.363 and a volume of 0.7289, so its shape factor A/V^(2/3) is 5.39, against (36π)^(1/3) = 4.84 for a sphere. The crystal has 28.41 Å³ an atom, so a particle whose volume is that of a cube of side L has a surface energy per atom of 31.28 meV/Å² × 5.39 × 28.41 Å³/L, which is 96 meV for 5 nm, 24 meV for 20 nm and 5 meV for 100 nm.

## Slabs in DFT

The face (001) is calculated in r²SCAN+rVV10, in VASP with a 600 eV cutoff. Each run starts from PET-MAD's slab. After each DFT point, the next geometry is the least of PET-MAD's energy with its slope corrected to DFT's forces, within 0.2 Å.

### The (001) face

The slab has 51 atoms in 1 repeat of the crystal, and as cut is 17.0 Å thick between its outermost atoms, with 15.8 Å of vacuum. Its surface cell is 7.140 by 11.744 Å at 89.6°, with an area of 83.85 Å², and its k-mesh is 3×2×1. The cut breaks 6 Ba–Cl bonds, 1 Mg–Cl bond and 3 Ba–As bonds in each surface cell. For speed the projectors are applied in real space, here and in the crystal's run. Its two sides differ, so a dipole correction is applied, and the energy is the mean of the two. The 18 atoms nearest the middle are held.

The crystal itself is calculated first, in a cell with the same surface vectors and a 3×2×1 mesh, so that errors of the mesh cancel. VASP printed:

```
  FREE ENERGIE OF THE ION-ELECTRON SYSTEM (eV)
  ---------------------------------------------------
  free  energy   TOTEN  =      -703.07544605 eV

  energy  without entropy=     -703.07544605  energy(sigma->0) =     -703.07544605

 POSITION                                       TOTAL-FORCE (eV/Angst)
 -----------------------------------------------------------------------------------
      3.53353      1.43161     15.50702         0.008121     -0.012870      0.004440
      4.63257      3.35187     15.16462        -0.000758      0.003102     -0.003358
      3.40849      9.09383     16.56923         0.001630      0.002883      0.001400
      0.98052      9.34892     14.54504         0.001227     -0.000830      0.000635
      4.53184     10.81665     14.25065        -0.000065      0.005498      0.002150
      6.84497     11.78565     16.07001         0.003074     -0.000296     -0.000346
      1.31647      5.03977     14.69281        -0.008539      0.004651     -0.002921
      5.15052      7.42399     14.22608        -0.002362     -0.000624     -0.000471
      3.78195      5.69088     16.43832         0.000537     -0.004569      0.001338
      7.50527     10.19807     12.29848        -0.000609     -0.001461     -0.002317
      7.19139      6.31742      1.52868        -0.000682      0.002800      0.001007
      3.67661      8.80388      8.60189         0.000127     -0.000077     -0.001944
      7.23102      4.18274      6.13806         0.000534      0.002759      0.000440
      7.25553      7.70179      4.96422        -0.000427      0.000104      0.000251
      3.67914      1.84937     10.63766         0.000490     -0.002094     -0.003495
      3.68995      6.14487      1.29770         0.002988      0.002232      0.001917
      3.70936     10.27487     12.07442        -0.001397      0.000260     -0.002244
      7.31005      5.33280      9.48867         0.000205     -0.000126     -0.001322
      5.38993      0.52821      1.01887         0.000180     -0.003637      0.004440
      3.72508      4.17850      6.15442        -0.000510      0.000980      0.000600
      3.82054     11.15163      3.97990         0.001096     -0.004713      0.003176
      7.30303     11.08369      3.84139         0.001331     -0.001400      0.002806
      3.67378      5.35130      9.57949         0.000541     -0.000271     -0.003144
      2.22795      9.20084      1.62578         0.000055     -0.000226      0.003968
      7.10606      1.82012     10.49517         0.000230     -0.001834     -0.003823
      1.71822      4.35893     12.42787         0.000689      0.002051     -0.008140
      3.66898      0.54525      7.35813         0.001363     -0.000028      0.000943
      7.27851      0.53153      7.31506        -0.000705      0.000835     -0.000780
      3.77222      7.66102      4.86776         0.000468     -0.002094      0.000715
      0.32360      2.82961      2.98768         0.001492      0.001474      0.003062
      7.33423      8.81902      8.61541         0.000004     -0.000643     -0.001346
      3.72170      2.96200      2.85138         0.001422      0.001713      0.000972
      5.74811      7.30050     11.91032        -0.000051      0.003206     -0.002696
      2.31459     11.39059     15.73824        -0.006506     -0.001952     -0.001376
      2.56685      7.33527     14.74220         0.000219      0.001735     -0.005794
      5.90615      5.08486     15.01499        -0.005396     -0.003253      0.004686
      5.41080      1.49216     14.26729         0.003368     -0.000195     -0.007363
      5.92792      9.32135     15.88333         0.005050      0.005323      0.000451
      2.66105      3.29744     16.29682        -0.003676      0.006029      0.007177
      5.48248      1.71822      5.09378        -0.001011      0.000078     -0.000022
      5.51728     11.10922      9.64081         0.000245     -0.000437     -0.000038
      5.47916      8.82476      2.44063         0.000169     -0.000721      0.001955
      1.70477      1.21108     12.84275         0.000776      0.001285      0.002106
      5.49073      6.54397      7.29780        -0.000723     -0.000435     -0.000018
      1.91424      3.00112      8.34848        -0.000926     -0.001412     -0.000016
      5.50897      4.15534     11.77264         0.000812      0.000219      0.000444
      1.98153      0.59587      1.71135        -0.000786     -0.001605     -0.000455
      1.95581      9.93860      6.15558        -0.001702      0.000012      0.000169
      1.90596      5.38269      3.84073        -0.001623     -0.000699      0.001288
      1.90400      7.53005     10.96976        -0.000190     -0.001234     -0.000064
      5.74544      3.77838      0.70781         0.000199      0.000510      0.000957
 -----------------------------------------------------------------------------------
    total drift:                                0.005403      0.004663     -0.014141
```

Its 51 atoms have −703.0754 eV, or −13.78579 eV each, and its largest force is 0.016 eV/Å. Those leftover forces are taken off the slab's, and the work that they do is added back to its energy, so that only the face moves the atoms.

The slab's point 1:

```
       N       E                     dE             d eps       ncg     rms          rms(c)
DAV:   1    -0.698261420494E+03   -0.69826E+03   -0.82993E-06  1672   0.152E-02    0.802E-02
DAV:   2    -0.698261413676E+03    0.68182E-05   -0.16257E-05  1576   0.176E-02    0.642E-02
DAV:   3    -0.698261483366E+03   -0.69690E-04   -0.44404E-04  2672   0.461E-02    0.218E-02
DAV:   4    -0.698261494937E+03   -0.11570E-04   -0.12452E-04  2424   0.255E-02    0.284E-02
DAV:   5    -0.698261491734E+03    0.32033E-05   -0.51432E-06  1584   0.109E-02
   1 F= -.69826149E+03 E0= -.69826149E+03  d E =-.565733E-14

  FREE ENERGIE OF THE ION-ELECTRON SYSTEM (eV)
  ---------------------------------------------------
  free  energy   TOTEN  =      -698.26149173 eV

  energy  without entropy=     -698.26149173  energy(sigma->0) =     -698.26149173

 dipolmoment           0.000000      0.000000      0.151521 electrons x Angstroem

 POSITION                                       TOTAL-FORCE (eV/Angst)
 -----------------------------------------------------------------------------------
      4.54929      3.36618     21.49980        -0.038009      0.064184      0.015656
      3.51429      1.39190     22.06094        -0.038795      0.020010      0.009879
      5.12596      7.41341     20.58844        -0.018895      0.011195      0.100674
      4.59526     10.87010     20.59722        -0.014000     -0.001382      0.139265
      0.97572      9.38461     20.91796         0.033222     -0.024825      0.076250
      1.31565      5.04171     21.04385         0.006999      0.007220      0.074806
      6.86568     11.66708     22.75273        -0.015239     -0.010648     -0.016130
      3.85963      5.65626     22.86343        -0.016283     -0.039434      0.007529
      3.46126      9.16326     22.77454        -0.014734     -0.019700      0.001488
      0.83213      7.21477      8.01553        -0.037327      0.002927      0.044509
      4.29833     10.53109      6.90987         0.023331      0.008809      0.078674
      3.87625      3.10844      9.04888        -0.018849      0.019750      0.012385
      0.28699      2.83326      9.01579         0.006112      0.020064      0.037539
      0.36427     11.12714     10.10194        -0.011849     -0.012436     -0.016639
      3.96224     11.14766     10.46525         0.020058      0.004176     -0.001543
      3.75110      7.60054     11.17280         0.015514     -0.007798     -0.054830
      0.17940      7.68575     11.50360        -0.010385     -0.003874     -0.056828
      0.12420      4.19093     12.47990        -0.005244     -0.016490     -0.095139
      3.72572      4.17205     12.50768         0.013082     -0.026895     -0.097089
      0.13870      0.53153     13.68638        -0.060087      0.040032     -0.221892
      3.66898      0.54525     13.72945         0.104744      0.119680     -0.095968
      3.67661      8.80388     14.97321         0.030731     -0.035204     -0.050698
      0.19443      8.81902     14.98673         0.002978      0.020663      0.011119
      0.17024      5.33280     15.85998        -0.012970     -0.009086     -0.103265
      3.67378      5.35130     15.95081        -0.006543     -0.001699     -0.063710
      7.10606      1.82012     16.86649        -0.012340     -0.001586     -0.038775
      3.67914      1.84937     17.00898         0.026905      0.003829     -0.010485
      5.74811      7.30050     18.28164        -0.025824     -0.029092     -0.105074
      3.70936     10.27487     18.44574         0.035100      0.052343     -0.092843
      0.36546     10.19807     18.66980        -0.028471      0.022093     -0.160522
      1.71822      4.35893     18.79919         0.003309      0.045942     -0.238759
      6.43535      0.77417     24.91593        -0.019815     -0.017430     -0.046627
      4.71972      5.77135     25.05666        -0.013452     -0.008497     -0.062587
      5.47478      1.48768     20.90025         0.104578      0.002058     -0.112683
      2.53979      7.31380     21.18964        -0.030038      0.028840     -0.095806
      5.89780      5.07122     21.35696        -0.012824      0.005162     -0.091935
      2.29443     11.35301     22.13857         0.007002      0.021317     -0.055944
      5.91184      9.29452     22.20799         0.022530     -0.045586     -0.025618
      2.59435      3.33068     22.59747         0.021187     -0.033915     -0.025707
      2.32703      0.70203      8.24858        -0.018744     -0.039537     -0.143299
      5.67634      8.87710      9.05087         0.012948     -0.030600      0.007475
      1.84035      5.26678     10.11268        -0.010602      0.029832      0.077069
      5.57970      1.85342     11.34601         0.016113     -0.014066      0.105936
      1.99431      9.94806     12.58034        -0.000647     -0.016849      0.152547
      5.49073      6.54397     13.66912        -0.102054     -0.046767      0.190556
      1.91424      3.00112     14.71980         0.074156     -0.042004      0.127197
      5.51728     11.10922     16.01213        -0.008732      0.016488      0.103598
      1.90400      7.53005     17.34108        -0.029785      0.015234      0.131676
      5.50897      4.15534     18.14396         0.019392     -0.021005      0.125479
      1.70477      1.21108     19.21406         0.008808     -0.068238      0.493719
      6.73126      3.59709     24.10736         0.023738      0.042790      0.055369
 -----------------------------------------------------------------------------------
    total drift:                                0.007991      0.004694      0.005509
```

The slab's point 2, which is its lowest:

```
       N       E                     dE             d eps       ncg     rms          rms(c)
DAV:   1    -0.697111087612E+03   -0.69711E+03   -0.16934E+02  2352   0.220E+01    0.641E+00
DAV:   2    -0.698275282509E+03   -0.11642E+01   -0.11785E+01  2960   0.107E+01    0.931E-01
DAV:   3    -0.698298496234E+03   -0.23214E-01   -0.32345E-01  3256   0.169E+00    0.129E+00
DAV:   4    -0.698295117604E+03    0.33786E-02   -0.14680E-02  3456   0.357E-01    0.113E+00
DAV:   5    -0.698289004691E+03    0.61129E-02   -0.11170E-02  2768   0.209E-01    0.705E-01
DAV:   6    -0.698288817424E+03    0.18727E-03   -0.26471E-02  2760   0.293E-01    0.245E-01
DAV:   7    -0.698289727929E+03   -0.91050E-03   -0.60875E-03  2936   0.165E-01    0.140E-01
DAV:   8    -0.698290063814E+03   -0.33588E-03   -0.13026E-03  2592   0.101E-01    0.109E-01
DAV:   9    -0.698290235275E+03   -0.17146E-03   -0.35811E-04  2512   0.742E-02    0.522E-02
DAV:  10    -0.698290416733E+03   -0.18146E-03   -0.45657E-04  2712   0.506E-02    0.268E-02
DAV:  11    -0.698290523922E+03   -0.10719E-03   -0.14888E-04  2848   0.291E-02    0.270E-02
DAV:  12    -0.698290601511E+03   -0.77589E-04   -0.12624E-05  1808   0.161E-02    0.235E-02
DAV:  13    -0.698290970507E+03   -0.36900E-03   -0.67787E-05  1952   0.438E-02    0.120E-02
DAV:  14    -0.698291141973E+03   -0.17147E-03   -0.90450E-05  2184   0.240E-02    0.130E-02
DAV:  15    -0.698291224623E+03   -0.82650E-04   -0.42814E-05  2112   0.158E-02    0.104E-02
DAV:  16    -0.698291260261E+03   -0.35639E-04   -0.47641E-06  1744   0.115E-02    0.844E-03
DAV:  17    -0.698291548823E+03   -0.28856E-03   -0.34204E-05  1864   0.198E-02    0.857E-03
DAV:  18    -0.698291679079E+03   -0.13026E-03   -0.27457E-05  1976   0.140E-02    0.100E-02
DAV:  19    -0.698291683990E+03   -0.49108E-05   -0.61239E-06  1776   0.122E-02
   1 F= -.69829168E+03 E0= -.69829168E+03  d E =-.161689E-27

  FREE ENERGIE OF THE ION-ELECTRON SYSTEM (eV)
  ---------------------------------------------------
  free  energy   TOTEN  =      -698.29168399 eV

  energy  without entropy=     -698.29168399  energy(sigma->0) =     -698.29168399

 dipolmoment           0.000000      0.000000      0.053902 electrons x Angstroem

 POSITION                                       TOTAL-FORCE (eV/Angst)
 -----------------------------------------------------------------------------------
      4.55744      3.36398     21.49291         0.003241     -0.002491      0.000101
      3.51987      1.39392     22.02669         0.016711     -0.009529      0.005785
      5.13364      7.42455     20.59864        -0.000757     -0.005756     -0.016645
      4.57159     10.86681     20.61735         0.000187     -0.000122     -0.026099
      0.97267      9.38259     20.92584         0.001695      0.005460     -0.016314
      1.31922      5.03614     21.04415        -0.014506      0.002712     -0.016626
      6.84898     11.70489     22.69589         0.006547     -0.002210     -0.002662
      3.84286      5.64371     22.82573         0.003964     -0.000899     -0.001571
      3.45101      9.14714     22.77118        -0.002358      0.001176      0.002042
      0.80680      7.19522      8.03842        -0.007395     -0.001735      0.008365
      4.41906     10.61053      6.94300        -0.001814      0.000490      0.014487
      3.84582      3.07576      9.04776        -0.005872     -0.002378      0.010222
      0.27896      2.81913      9.04326         0.002179      0.000547      0.006899
      0.35924     11.10864     10.10198        -0.003482     -0.004397      0.008094
      3.92829     11.14242     10.45764        -0.000865     -0.007872      0.004287
      3.74844      7.58596     11.16824        -0.000074      0.001183      0.004623
      0.18049      7.68010     11.50679        -0.001580      0.001752      0.004978
      0.10996      4.17409     12.46599        -0.000691      0.000346      0.006336
      3.72660      4.15473     12.48293        -0.000858      0.002398      0.008069
      0.13870      0.53153     13.68638        -0.058009      0.027582     -0.180980
      3.66898      0.54525     13.72945         0.104187      0.105943     -0.059869
      3.67661      8.80388     14.97321         0.049846     -0.049408     -0.016558
      0.19443      8.81902     14.98673        -0.013520      0.009405      0.042073
      0.17024      5.33280     15.85998        -0.010123     -0.008495     -0.103325
      3.67378      5.35130     15.95081        -0.008421     -0.002961     -0.068235
      7.10606      1.82012     16.86649        -0.005806      0.002884     -0.039536
      3.67914      1.84937     17.00898         0.017938      0.009022     -0.018727
      5.74811      7.30050     18.28164        -0.030814     -0.026726     -0.049734
      3.70936     10.27487     18.44574         0.038159      0.041341     -0.052314
      0.36546     10.19807     18.66980        -0.020989      0.007878     -0.117511
      1.71822      4.35893     18.79919         0.003348      0.039227     -0.229083
      6.36773      0.83592     24.84043        -0.005687     -0.000193     -0.009841
      4.67581      5.80064     25.02199        -0.005629      0.007984     -0.008615
      5.46627      1.49491     20.81445        -0.014105     -0.009685      0.014079
      2.53651      7.31560     21.15268         0.002394      0.002159      0.005372
      5.90221      5.07081     21.34483        -0.013535      0.008571      0.008333
      2.29479     11.35457     22.13308        -0.005425     -0.000570      0.011790
      5.90987      9.29980     22.21944         0.008077      0.010075      0.014899
      2.59539      3.31643     22.58454         0.000459      0.002224     -0.004215
      2.29527      0.67982      8.19940         0.014724      0.001629      0.001027
      5.67276      8.86580      9.07339         0.001865      0.000826      0.002315
      1.83302      5.25189     10.13400         0.000412     -0.005502     -0.002554
      5.56625      1.82318     11.35529        -0.003637     -0.000397     -0.015657
      1.99174      9.94238     12.61107        -0.001663      0.004324     -0.016299
      5.49073      6.54397     13.66912        -0.108167     -0.092841      0.128239
      1.91424      3.00112     14.71980         0.070925     -0.029895      0.059638
      5.51728     11.10922     16.01213        -0.009159      0.034598      0.104741
      1.90400      7.53005     17.34108        -0.029496      0.021077      0.122568
      5.50897      4.15534     18.14396         0.015771     -0.034830      0.069897
      1.70477      1.21108     19.21406         0.014282     -0.068395      0.402726
      6.75688      3.67295     24.13593         0.007523      0.014476      0.000985
 -----------------------------------------------------------------------------------
    total drift:                                0.006514     -0.000954     -0.012676
```

The whole job in r²SCAN+rVV10, with the crystal's run, took 119 minutes on a machine with 16 CPU cores. For each point the relaxation's driver returned the following. Its force is the largest on a free atom, after the crystal's are taken off.

| Point | Energy (eV) | Work added back (eV) | Largest force (eV/Å) | Surface energy (J/m²) | Expected further fall (J/m²) | Electronic cycles |
| --- | --- | --- | --- | --- | --- | --- |
| 1 | −698.2615 | −0.0003 | 0.153 | 0.4599 | 0.0029 | 5 |
| 2 | −698.2917 | −0.0007 | 0.029 | 0.4570 | 0.0001 | 19 |

At the lowest point, γ = (E_slab + W − N e_crystal)/2A = (−698.2917 + (−0.0007) − 51 × (−13.78579))/(2 × 83.85) = 0.02852 eV/Å², or 0.457 J/m². PET-MAD gave 0.448. The largest force on a held atom is 0.41 eV/Å. The relaxation ends here, since the forces on free atoms are under 0.04 eV/Å.

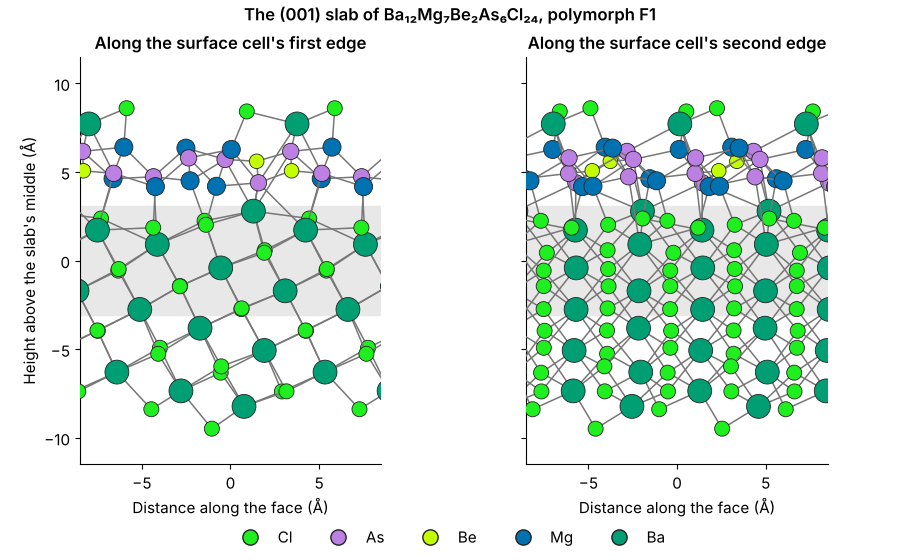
The (001) slab at its lowest point in DFT, seen edge on from two directions, with vacuum above and below. The grey band spans the atoms that were held where the crystal has them.

To test the thickness, the same cut is relaxed in PET-MAD with more repeats and a deeper skin of free atoms, in the cut's own symmetry. It returned:

| Atoms | Thickness (Å) | Energy (eV) | Crystal's energy per atom (eV) | γ (J/m²) |
| --- | --- | --- | --- | --- |
| 51 | 17.05 | −234.3517 | −4.687077 | 0.4480 |
| 102 | 34.32 | −473.4780 | −4.687077 | 0.4398 |
| 153 | 51.60 | −712.5262 | −4.687077 | 0.4392 |

In the search for molecules' sites, one side of this face fell by 0.182 eV in 83.9 Å² of PET-MAD's slab, or 0.035 J/m². That is added to its error bar.

To test the mesh, the first point is run again on 4×3×1, with the crystal on 4×3×2. The crystal's energy and then the slab's:

```
  FREE ENERGIE OF THE ION-ELECTRON SYSTEM (eV)
  ---------------------------------------------------
  free  energy   TOTEN  =      -703.08086866 eV

  energy  without entropy=     -703.08086866  energy(sigma->0) =     -703.08086866

  FREE ENERGIE OF THE ION-ELECTRON SYSTEM (eV)
  ---------------------------------------------------
  free  energy   TOTEN  =      -698.26694374 eV

  energy  without entropy=     -698.26694374  energy(sigma->0) =     -698.26694374
```

With 0.0005 eV of work added back, they give 0.4600 J/m² against 0.4599, a change of +0.0001.

Once relaxed it has Cl outermost. The atom that moved most is Cl 11, by 2.81 Å. The atoms are numbered in the order of VASP's output. In the table x and y lie in the face and z is the height above the slab's middle, all in Å. The move is from the atom's place in the crystal, and a positive outward move is away from the middle. Neighbours are counted out to the bonds' cutoffs.

| Atom | x | y | z | Move | Outward | Neighbours in the crystal, as cut and relaxed |
| --- | --- | --- | --- | --- | --- | --- |
| Be 1 | 4.557 | 3.364 | 5.070 | 0.087 | −0.043 | 3, 3, 3 |
| Be 2 | 3.520 | 1.394 | 5.604 | 0.154 | +0.148 | 3, 3, 3 |
| Mg 3 | 5.134 | 7.425 | 4.176 | 0.017 | +0.001 | 4, 4, 4 |
| Mg 4 | 4.572 | 10.867 | 4.194 | 0.064 | −0.005 | 4, 4, 4 |
| Mg 5 | 0.973 | 9.383 | 4.503 | 0.036 | +0.009 | 4, 4, 4 |
| Mg 6 | 1.319 | 5.036 | 4.621 | 0.020 | −0.020 | 4, 4, 4 |
| Mg 7 | 6.761 | −0.039 | 6.273 | 0.267 | +0.255 | 4, 4, 4 |
| Mg 8 | 3.843 | 5.644 | 6.403 | 0.079 | +0.016 | 4, 4, 4 |
| Mg 9 | 3.451 | 9.147 | 6.348 | 0.183 | −0.169 | 4, 3, 3 |
| Cl 10 | 0.807 | 7.195 | −8.385 | 1.166 | −0.138 | 3, 2, 2 |
| Cl 11 | 4.419 | 10.611 | −9.480 | 2.811 | +1.054 | 3, 2, 2 |
| Cl 12 | 3.846 | 3.076 | −7.375 | 0.243 | +0.175 | 4, 3, 3 |
| Cl 13 | 0.279 | 2.819 | −7.380 | 0.319 | +0.316 | 4, 3, 3 |
| Cl 14 | 0.359 | 11.109 | −6.321 | 0.227 | +0.111 | 4, 4, 4 |
| Cl 15 | 3.928 | 11.142 | −5.965 | 0.152 | −0.106 | 4, 4, 4 |
| Cl 16 | 3.748 | 7.586 | −5.255 | 0.106 | +0.071 | 4, 4, 4 |
| Cl 17 | 0.180 | 7.680 | −4.916 | 0.184 | −0.171 | 4, 4, 4 |
| Cl 18 | 0.110 | 4.174 | −3.957 | 0.048 | +0.043 | 4, 4, 4 |
| Cl 19 | 3.727 | 4.155 | −3.940 | 0.049 | +0.043 | 4, 4, 4 |
| Cl 20 | 0.139 | 0.532 | −2.737 | held |  | 4, 4, 4 |
| Cl 21 | 3.669 | 0.545 | −2.694 | held |  | 4, 4, 4 |
| Cl 22 | 3.677 | 8.804 | −1.450 | held |  | 4, 4, 4 |
| Cl 23 | 0.194 | 8.819 | −1.436 | held |  | 4, 4, 4 |
| Cl 24 | 0.170 | 5.333 | −0.563 | held |  | 4, 4, 4 |
| Cl 25 | 3.674 | 5.351 | −0.472 | held |  | 4, 4, 4 |
| Cl 26 | 7.106 | 1.820 | 0.443 | held |  | 4, 4, 4 |
| Cl 27 | 3.679 | 1.849 | 0.586 | held |  | 4, 4, 4 |
| Cl 28 | 5.748 | 7.301 | 1.859 | held |  | 3, 3, 3 |
| Cl 29 | 3.709 | 10.275 | 2.023 | held |  | 4, 4, 4 |
| Cl 30 | 0.365 | 10.198 | 2.247 | held |  | 4, 4, 4 |
| Cl 31 | 1.718 | 4.359 | 2.376 | held |  | 4, 4, 4 |
| Cl 32 | 6.368 | 0.836 | 8.417 | 0.230 | +0.173 | 3, 2, 2 |
| Cl 33 | 4.676 | 5.801 | 8.599 | 0.507 | +0.076 | 4, 2, 2 |
| As 34 | 5.466 | 1.495 | 4.391 | 0.184 | +0.176 | 7, 7, 8 |
| As 35 | 2.537 | 7.316 | 4.730 | 0.053 | +0.039 | 6, 6, 6 |
| As 36 | 5.902 | 5.071 | 4.922 | 0.044 | −0.041 | 6, 6, 6 |
| As 37 | 2.295 | 11.355 | 5.710 | 0.047 | +0.024 | 7, 6, 6 |
| As 38 | 5.910 | 9.300 | 5.796 | 0.045 | −0.035 | 6, 5, 5 |
| As 39 | 2.595 | 3.316 | 6.162 | 0.108 | −0.084 | 7, 6, 6 |
| Ba 40 | 2.295 | 0.680 | −8.224 | 0.345 | −0.117 | 8, 5, 5 |
| Ba 41 | 5.673 | 8.866 | −7.350 | 0.328 | −0.261 | 8, 6, 6 |
| Ba 42 | 1.833 | 5.252 | −6.289 | 0.169 | +0.078 | 8, 7, 7 |
| Ba 43 | 5.566 | 1.823 | −5.068 | 0.173 | +0.110 | 8, 8, 8 |
| Ba 44 | 1.992 | 9.942 | −3.812 | 0.092 | −0.084 | 8, 8, 8 |
| Ba 45 | 5.491 | 6.544 | −2.754 | held |  | 8, 8, 8 |
| Ba 46 | 1.914 | 3.001 | −1.703 | held |  | 8, 8, 8 |
| Ba 47 | 5.517 | 11.109 | −0.411 | held |  | 8, 8, 8 |
| Ba 48 | 1.904 | 7.530 | 0.918 | held |  | 9, 9, 9 |
| Ba 49 | 5.509 | 4.155 | 1.721 | held |  | 8, 8, 8 |
| Ba 50 | 1.705 | 1.211 | 2.791 | held |  | 9, 9, 9 |
| Ba 51 | 6.757 | 3.673 | 7.713 | 0.344 | −0.220 | 7, 4, 5 |

These are the cut slab's bonds that have an atom within 2 Å of the outermost ones, with the same pairs of atoms after relaxing.

| Bond | Count | Mean and range as cut (Å) | Relaxed (Å) |
| --- | --- | --- | --- |
| Ba–As | 2 | 3.426 (3.29 to 3.56) | 3.307 (3.24 to 3.38) |
| Ba–Cl | 10 | 3.170 (3.06 to 3.37) | 3.025 (2.95 to 3.11) |
| Mg–Cl | 2 | 2.371 (2.35 to 2.39) | 2.352 (2.35) |

The surface stress f is the face's pull on the crystal along it. VASP printed these stresses for the slab's lowest point and then for the crystal, where a negative one is tension. x and y are those of the coordinates above, in which the surface cell's edges are (7.140, 0.000) and (0.088, 11.744) Å.

```
  Direction    XX          YY          ZZ          XY          YZ          ZX
  in kB      -1.01846    -0.70168    -0.21267     1.69031     0.08134     0.04155

  Direction    XX          YY          ZZ          XY          YZ          ZX
  in kB      -0.06315    -0.08311    -0.09131    -0.02501    -0.00823     0.00886
```

With the slab's cell of 2754.2 Å³, and the 1448.7 Å³ that its atoms fill in the crystal, f = −0.01 (σ_slab V_slab − σ_crystal V_crystal)/2A in N/m. So f_xx = −0.01 × (−1.018 × 2754.2 − (−0.063) × 1448.7)/(2 × 83.85) = 0.16 N/m, and likewise f_yy = 0.11 and f_xy = −0.28. Its principal values are −0.15 and 0.42 N/m. A positive value means that the face would shrink, and each is the mean of the slab's two sides.

At point 1, one step from the lowest, the slab's stress was:

```
  Direction    XX          YY          ZZ          XY          YZ          ZX
  in kB      -1.03781    -0.67218    -0.91464     1.64481     0.01308     0.00550
```

That step changes a principal value by at most 0.01 N/m.

At the starting geometry the slab's stress and the crystal's on the finer mesh were:

```
  Direction    XX          YY          ZZ          XY          YZ          ZX
  in kB      -0.87457    -0.53696    -0.70010     1.64778     0.00825     0.00262

  Direction    XX          YY          ZZ          XY          YZ          ZX
  in kB      -0.05263    -0.09947    -0.10169    -0.02239    -0.01479     0.00107
```

There f_xx, f_yy and f_xy are 0.16, 0.10 and −0.27 N/m on the usual mesh, and 0.14, 0.08 and −0.27 on the finer. The largest change of a principal value is 0.02 N/m.

The error bar of this face's principal stresses, in N/m, is 0.008 for the last step and 0.025 for the mesh, which combine as √(0.008² + 0.025²) = 0.026. It leaves out the thickness and the held atoms.

By Tersoff and Hamann's rule, an STM's current follows the density of the states between the Fermi level and the bias, at the tip. The tip is set to follow the density that those states have on average 2.5 Å above the outermost atom, or 8 times their largest near 5 Å if that is more. From VASP's partial densities the program returned:

| States | Window on the slab's zero (eV) | Levels in it | Density followed (e/Å³) | Lowest and highest tip (Å) | Corrugation (Å) |
| --- | --- | --- | --- | --- | --- |
| filled | −0.83 to −0.32 | 6 | 1.19e−06 | 0.16 and 3.40 | 3.24 |
| empty | 1.82 to 2.33 | 9 | 8.78e−05 | −0.19 and 3.11 | 3.30 |

The tip is kept between −2.0 and 5 Å. An image that rests on few levels depends on the k-mesh. A crystal with a gap would have to be doped, or be a thin film on a conductor, to be imaged.

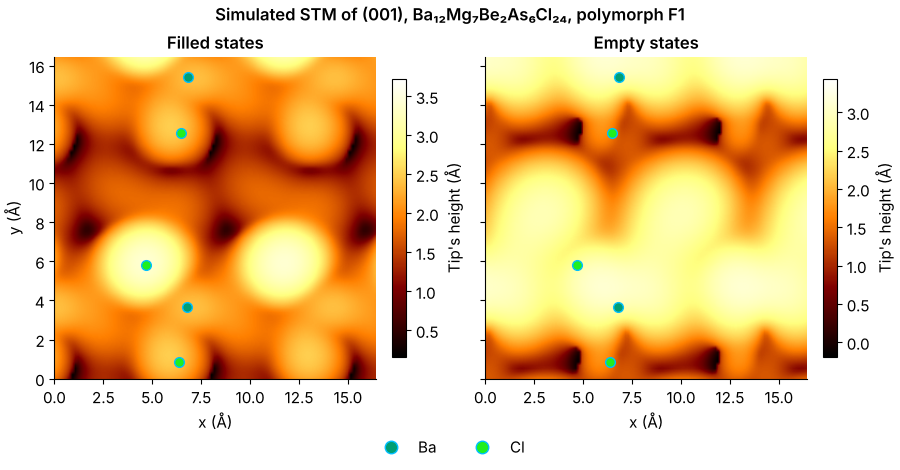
The (001) slab's upper side in a simulated constant-current STM, from its filled and empty states within 0.5 eV of the gap. Heights are from the outermost atom, and the atoms within 1.2 Å of that are marked in the left half.

## What the slabs give

| Face | DFT (J/m²) | PET-MAD (J/m²) | Ratio | 2γ in DFT (meV/Å²) |
| --- | --- | --- | --- | --- |
| (001) | 0.457 | 0.448 | 1.02 | 57.0 |

The errors of (001) in J/m² are 0.000 for further relaxation, 0.009 for the thickness, 0.035 for a rearrangement that molecules set off and 0.000 for the mesh, which combine as √(0.000² + 0.009² + 0.035² + 0.000²) = 0.036. The error bars cover further relaxation, the thickness, a rearrangement that molecules set off and the mesh. They don't cover the functional's own error.

The least work that parts the crystal along (001) is that of making two faces, 2γ = 0.914 J/m². A real crack takes more.

## Result

The one face calculated in r²SCAN+rVV10, (001), has 0.46 ± 0.04 J/m², with Cl outermost. Its cut breaks 6 Ba–Cl bonds, 1 Mg–Cl bond and 3 Ba–As bonds in each surface cell. Making two such faces takes 2γ = 0.91 J/m², or 57 meV/Å². PET-MAD gives 0.45 for it. The error bars cover further relaxation, the thickness, a rearrangement that molecules set off and the mesh. They don't cover the functional's own error. In PET-MAD the 13 faces run from 0.45 to 0.74 J/m².

By PET-MAD's energies the equilibrium crystal has the most area on (1 0 −1) (16% of its area), (101) (16%) and (001) (15%), with a mean of 0.50 J/m².

## Limits

The faces are clean, in vacuum and at 0 K, and have the crystal's own composition. A rearrangement that one shake missed, a reconstruction in a larger cell, another termination or adsorbed molecules could lower them. The two sides of (001) differ, so its energy is their mean. In PET-MAD an atom moves over 2 Å on (012), (0 1 −1) and (0 2 −1), which may be a reaction. DFT didn't check that, and the ranking depends on it.




## Warnings and later runs

These are from the report's output for this calculation, and apply here too.

Each γ in PET-MAD is only the lowest of the cuts tried, so some may be too high, which leaves the ranking and the shape in doubt.


